# Field gradients at the nuclei: LiSn2Pd2Cl9, polymorph S1

The nominal charges in LiSn2Pd2Cl9 are Li +1, Sn +2, Pd +2 and Cl -1.

A nucleus with a spin above 1/2 isn't spherical, so its energy depends on its direction in the gradient of the electric field at its site. That gradient is a traceless tensor, zero at a cubic site, and comes mostly from the atom's own p and d electrons close to the nucleus. It is therefore a sensitive mark of how a site is bonded. Its principal values are ordered so that |Vxx| ≤ |Vyy| ≤ |Vzz|, and it is described by Vzz and the asymmetry η = |Vxx − Vyy|/|Vzz|. The sign of Vzz means little where η is near 1.

VASP finds the tensor from the all-electron density that the PAW method rebuilds inside each atom. The structures are held as they were relaxed in r²SCAN+rVV10, and the dispersion term, which hardly touches the density, is left out here. Each run is made in r²SCAN and again in LAK, a meta-GGA of another design, and the difference is the error bar. Each functional has its own zero of total energy, so the two energies can't be compared. The bar shows how far a value hangs on the functional, and leaves out the error of the structure, vibrations and spin–orbit coupling. Like atoms' values are averaged. A gradient under 0.005×10²¹ V/m² is within the numerical noise, and gets no η or coupling.

The coupling C_Q = eQVzz/h sets the levels of H = h C_Q [3Iz² − I(I + 1) + η(Ix² − Iy²)]/(4I(2I − 1)), whose transitions in no magnetic field are the lines of quadrupole resonance. Nuclear constants, which are inputs: ⁷Li, spin 3/2, Q = -40 mb; ³⁵Cl, spin 3/2, Q = -81.7 mb; ¹¹⁹Sn's excited level, Q = -132 mb, Eγ = 23.87 keV.

Polymorph S1 has the space group P1 and 14 atoms in its cell. Taken as metals: SnPd3.

For reference, SnCl4, Li2SnCl6, PdCl2 and SnPd3 are relaxed in the same way and put through the same calculation. They made up the lowest mixture of competing phases at 0 K in the learned potential of the structure search. DFT may favour another mixture, so a sample that split could hold other phases, with other spectra.

Values at Pd are in VASP's tables but aren't used, since they hang on shells that this calculation treats poorly.

## LiSn2Pd2Cl9, polymorph S1

Within 0.02 Å its space group is P1, and its cell of 14 atoms has these vectors in Å, which fix x, y and z: a₁ = (6.2989, 0.0224, -0.0455); a₂ = (1.8925, 6.3318, -0.0072); a₃ = (3.0837, 0.9617, 9.2220). Each atom's number in VASP's tables for this cell (a supercell has its own), its site and its fractional coordinates are:

```
  1 Li1   0.24155 0.30367 0.75130
  2 Cl1   0.88930 0.19129 0.82647
  3 Cl2   0.60420 0.32391 0.56696
  4 Cl3   0.58521 0.86765 0.40919
  5 Cl4   0.03914 0.69197 0.69622
  6 Cl5   0.65109 0.63416 0.09280
  7 Cl6   0.17763 0.39231 0.37894
  8 Cl7   0.25830 0.39969 0.97281
  9 Cl8   0.11117 0.97760 0.20387
 10 Cl9   0.44446 0.88981 0.80200
 11 Pd1   0.85865 0.81833 0.15841
 12 Pd2   0.90113 0.31435 0.14123
 13 Sn1   0.07738 0.81991 0.89621
 14 Sn2   0.57269 0.24233 0.34818
```

| Site | Atoms in the cell | Neighbours (within 1.2 times either atom's nearest, as they are or scaled by covalent radii, with no atom but hydrogen between; a cation among anions lists only those) |
| --- | --- | --- |
| Li1 | 1 | 5 Cl at 2.40–2.69 Å |
| Cl1 | 1 | 1 Li at 2.40 Å; 1 Sn at 2.47 Å |
| Cl2 | 1 | 1 Sn at 2.38 Å; 1 Li at 2.45 Å |
| Cl3 | 1 | 1 Sn at 2.42 Å; 1 Pd at 2.54 Å |
| Cl4 | 1 | 1 Sn at 2.37 Å; 1 Li at 2.55 Å |
| Cl5 | 1 | 2 Pd at 2.31 Å |
| Cl6 | 1 | 1 Sn at 2.34 Å |
| Cl7 | 1 | 1 Li at 2.40 Å; 1 Pd at 2.49 Å; 1 Sn at 2.74 Å |
| Cl8 | 1 | 2 Pd at 2.32–2.33 Å |
| Cl9 | 1 | 1 Sn at 2.36 Å; 1 Li at 2.69 Å |
| Pd1 | 1 | 3 Cl at 2.31–2.54 Å |
| Pd2 | 1 | 3 Cl at 2.31–2.49 Å |
| Sn1 | 1 | 4 Cl at 2.36–2.74 Å |
| Sn2 | 1 | 3 Cl at 2.34–2.42 Å |

The main run is in r²SCAN, on a 4×4×3 mesh of k-points. Its settings, its last cycles and its gradients are:

```
ENCUT = 600
LASPH = True
EDIFF = 2.8e-06
ISMEAR = 0
SIGMA = 0.03
METAGGA = R2SCAN
LEFG = True

       N       E                     dE             d eps       ncg     rms          rms(c)
DAV:   8    -0.165918436985E+03    0.33385E-04   -0.23431E-05  5928   0.434E-02    0.169E-02
DAV:   9    -0.165918432619E+03    0.43654E-05   -0.30311E-06  3272   0.300E-02    0.572E-03
DAV:  10    -0.165918432288E+03    0.33095E-06   -0.18072E-06  3216   0.346E-02
   1 F= -.16591843E+03 E0= -.16591843E+03  d E =-.120182E-47

Electric field gradients (V/A^2)
---------------------------------------------------------------------
 ion       V_xx      V_yy      V_zz      V_xy      V_xz      V_yz
---------------------------------------------------------------------
   1      -0.348     0.167     0.181    -0.067     0.386     0.078
   2     -47.636   110.247   -62.610   -40.753     4.458   -58.813
   3     -34.297   -78.708   113.005    42.835    81.931    73.572
   4    -115.309   126.794   -11.485    31.306   -49.871   -21.472
   5     -51.996   -32.107    84.103    49.606   106.642   100.669
   6      46.755   105.865  -152.621    18.884    61.236   -51.755
   7     143.300   -50.105   -93.195  -117.675   -39.777    19.183
   8      -2.135    17.267   -15.132     4.040   -61.660   -38.842
   9      52.498    99.477  -151.974    -6.815    84.974    -8.853
  10     127.653   -72.711   -54.941    48.392  -105.932   -27.757
  11     -18.360   -49.341    67.702    21.307   -25.153     5.640
  12     -11.070    16.285    -5.216   -36.368   -64.161   -43.721
  13      69.524   116.841  -186.365   -14.951    64.269   -24.157
  14     -27.715   131.747  -104.032     2.470   144.478     0.934
```

For an error bar it is repeated in LAK, on a 4×4×3 mesh of k-points. Its settings, its last cycles and its gradients are:

```
ENCUT = 600
LASPH = True
EDIFF = 2.8e-06
ISMEAR = 0
SIGMA = 0.03
METAGGA = LAK
LEFG = True

       N       E                     dE             d eps       ncg     rms          rms(c)
DAV:  10     0.935006254319E+02   -0.47029E-05   -0.10029E-05  4392   0.459E-02    0.963E-03
DAV:  11     0.935006283360E+02    0.29041E-05   -0.23948E-06  3264   0.349E-02    0.469E-03
DAV:  12     0.935006274740E+02   -0.86199E-06   -0.17257E-06  2824   0.355E-02
   1 F= 0.93500627E+02 E0= 0.93500627E+02  d E =-.224503E-48

Electric field gradients (V/A^2)
---------------------------------------------------------------------
 ion       V_xx      V_yy      V_zz      V_xy      V_xz      V_yz
---------------------------------------------------------------------
   1      -0.464     0.320     0.144    -0.110     0.404     0.037
   2     -45.638   105.065   -59.427   -39.219     2.705   -56.075
   3     -33.072   -74.131   107.203    40.402    78.213    70.216
   4    -107.038   123.517   -16.478    30.082   -44.454   -22.915
   5     -49.713   -31.732    81.445    48.089   101.588    96.532
   6      41.822    98.571  -140.394    17.799    55.601   -47.654
   7     134.857   -46.795   -88.062  -111.388   -39.070    18.284
   8      -3.082    17.538   -14.456     3.443   -54.287   -35.569
   9      47.417    91.531  -138.948    -7.248    77.600    -7.962
  10     121.687   -70.168   -51.519    46.768  -101.208   -25.859
  11     -24.250   -49.140    73.390    20.480   -29.234     5.955
  12     -13.600    16.302    -2.701   -35.691   -67.250   -44.366
  13      69.352   120.995  -190.347   -16.161    65.403   -25.628
  14     -25.449   131.943  -106.494     1.271   145.250     2.134
```

At Cl6, atom 7 of the table, the tensor's principal values are -99.71, -105.73 and 205.44 V/Å². As 1 V/Å² is 10²⁰ V/m², Vzz = 20.544×10²¹ V/m², and η = |-9.971 − (-10.573)|/20.544 = 0.03. Its coupling is C_Q = eQVzz/h = 0.02418 × (-81.7) × (20.544) = -40.584 MHz. At Sn1 the Mössbauer line splits by (e|QVzz|/2)√(1 + η²/3) c/Eγ = (132×10⁻³¹ × 20.286×10²¹/2) × 1.011 × c/(23.87×10³) = 1.70 mm/s.

| Site | Atoms | Vzz (10²¹ V/m²) | η |
| --- | --- | --- | --- |
| Li1 | 1 | -0.056 ± 0.011 | 0.39 ± 0.34 |
| Cl1 | 1 | +13.714 ± 0.646 | 0.21 ± 0.01 |
| Cl2 | 1 | +17.752 ± 0.864 | 0.22 ± 0.01 |
| Cl3 | 1 | -13.710 ± 0.407 | 0.99 ± 0.08 |
| Cl4 | 1 | +19.736 ± 0.802 | 0.13 ± 0.01 |
| Cl5 | 1 | -18.047 ± 1.473 | 0.29 ± 0.02 |
| Cl6 | 1 | +20.544 ± 1.109 | 0.03 ± <0.01 |
| Cl7 | 1 | -7.831 ± 0.786 | 0.80 ± 0.02 |
| Cl8 | 1 | -18.281 ± 1.568 | 0.14 ± 0.01 |
| Cl9 | 1 | +18.804 ± 0.838 | 0.11 ± 0.01 |
| Sn1 | 1 | -20.286 ± 0.440 | 0.26 ± 0.02 |
| Sn2 | 1 | -21.531 ± 0.146 | 0.23 ± 0.01 |

| Site | Nucleus | C_Q (MHz) | Lines with no applied or hyperfine field (MHz) |
| --- | --- | --- | --- |
| Li1 | ⁷Li | +0.055 ± 0.011 | 0.028 |
| Cl1 | ³⁵Cl | -27.09 ± 1.28 | 13.64 |
| Cl2 | ³⁵Cl | -35.1 ± 1.7 | 17.7 |
| Cl3 | ³⁵Cl | +27.08 ± 0.80 | 15.59 |
| Cl4 | ³⁵Cl | -39.0 ± 1.6 | 19.5 |
| Cl5 | ³⁵Cl | +35.7 ± 2.9 | 18.1 |
| Cl6 | ³⁵Cl | -40.6 ± 2.2 | 20.3 |
| Cl7 | ³⁵Cl | +15.47 ± 1.55 | 8.53 |
| Cl8 | ³⁵Cl | +36.1 ± 3.1 | 18.1 |
| Cl9 | ³⁵Cl | -37.1 ± 1.7 | 18.6 |

| Site | Nucleus | Quadrupole splitting (mm/s) |
| --- | --- | --- |
| Sn1 | ¹¹⁹Sn | 1.70 ± 0.04 |
| Sn2 | ¹¹⁹Sn | 1.80 ± 0.01 |

## SnCl4, a competing phase

Within 0.02 Å its space group is C2/c, and its cell of 10 atoms has these vectors in Å, which fix x, y and z: a₁ = (0.0000, -5.2928, 0.0000); a₂ = (-5.9191, 2.6464, -0.0182); a₃ = (-1.1969, 2.6464, -9.3876). Each atom's number in VASP's tables for this cell (a supercell has its own), its site and its fractional coordinates are:

```
  1 Cl1   0.13553 0.56622 0.68866
  2 Cl1   0.86447 0.43378 0.31134
  3 Cl2   0.62205 0.81395 0.44031
  4 Cl2   0.36778 0.68605 0.05969
  5 Cl1   0.88065 0.93378 0.81134
  6 Cl1   0.11935 0.06622 0.18866
  7 Cl2   0.37795 0.18605 0.55969
  8 Cl2   0.63222 0.31395 0.94031
  9 Sn1   0.25682 0.25000 0.75000
 10 Sn1   0.74318 0.75000 0.25000
```

| Site | Atoms in the cell | Neighbours (within 1.2 times either atom's nearest, as they are or scaled by covalent radii, with no atom but hydrogen between; a cation among anions lists only those) |
| --- | --- | --- |
| Cl1 | 4 | 1 Sn at 2.30 Å |
| Cl2 | 4 | 1 Sn at 2.30 Å |
| Sn1 | 2 | 4 Cl at 2.30 Å |

The main run is in r²SCAN, on a 5×4×3 mesh of k-points. Its settings, its last cycles and its gradients are:

```
ENCUT = 600
LASPH = True
EDIFF = 2e-06
ISMEAR = 0
SIGMA = 0.03
METAGGA = R2SCAN
LEFG = True

       N       E                     dE             d eps       ncg     rms          rms(c)
DAV:   6    -0.108922008042E+03    0.63746E-04   -0.85313E-05  5276   0.210E-01    0.382E-02
DAV:   7    -0.108921964837E+03    0.43205E-04   -0.14671E-05  3764   0.291E-02    0.556E-03
DAV:   8    -0.108921965932E+03   -0.10949E-05   -0.62981E-07  2324   0.279E-02
   1 F= -.10892197E+03 E0= -.10892197E+03  d E =-.231016E-26

Electric field gradients (V/A^2)
---------------------------------------------------------------------
 ion       V_xx      V_yy      V_zz      V_xy      V_xz      V_yz
---------------------------------------------------------------------
   1     101.418    -2.502   -98.916  -159.279   -68.990    49.700
   2     101.418    -2.502   -98.916  -159.279   -68.990    49.700
   3     -94.372    -3.656    98.029   -55.536    74.356  -157.609
   4     -94.373    -3.656    98.029    55.533    74.357   157.609
   5     101.419    -2.503   -98.916   159.279   -68.990   -49.702
   6     101.419    -2.503   -98.916   159.279   -68.990   -49.702
   7     -94.372    -3.656    98.029   -55.536    74.356  -157.609
   8     -94.373    -3.656    98.029    55.533    74.357   157.609
   9      -5.180     4.997     0.183     0.001    -4.848     0.001
  10      -5.180     4.997     0.183     0.001    -4.848     0.001
```

For an error bar it is repeated in LAK, on a 5×4×3 mesh of k-points. Its settings, its last cycles and its gradients are:

```
ENCUT = 600
LASPH = True
EDIFF = 2e-06
ISMEAR = 0
SIGMA = 0.03
METAGGA = LAK
LEFG = True

       N       E                     dE             d eps       ncg     rms          rms(c)
DAV:   6     0.494301752929E+02    0.22091E-03   -0.39082E-04  5676   0.208E-01    0.146E-01
DAV:   7     0.494300843524E+02   -0.90941E-04   -0.26045E-04  5308   0.193E-01    0.250E-02
DAV:   8     0.494300862862E+02    0.19339E-05   -0.12978E-05  3892   0.552E-02
   1 F= 0.49430086E+02 E0= 0.49430086E+02  d E =-.463829E-14

Electric field gradients (V/A^2)
---------------------------------------------------------------------
 ion       V_xx      V_yy      V_zz      V_xy      V_xz      V_yz
---------------------------------------------------------------------
   1      96.702    -2.424   -94.278  -151.616   -65.697    47.342
   2      96.702    -2.424   -94.278  -151.616   -65.697    47.342
   3     -89.881    -3.456    93.337   -52.983    70.903  -149.935
   4     -89.881    -3.456    93.338    52.980    70.903   149.935
   5      96.703    -2.424   -94.279   151.616   -65.696   -47.343
   6      96.703    -2.424   -94.279   151.616   -65.696   -47.343
   7     -89.881    -3.456    93.337   -52.983    70.903  -149.935
   8     -89.881    -3.456    93.338    52.980    70.903   149.935
   9      -4.988     4.886     0.102     0.001    -4.744     0.001
  10      -4.988     4.886     0.102     0.001    -4.744     0.001
```

At Cl2, atom 3 of the table, the tensor's principal values are -117.91, -120.74 and 238.65 V/Å². As 1 V/Å² is 10²⁰ V/m², Vzz = 23.865×10²¹ V/m², and η = |-11.791 − (-12.074)|/23.865 = 0.01. Its coupling is C_Q = eQVzz/h = 0.02418 × (-81.7) × (23.865) = -47.146 MHz. At Sn1 the Mössbauer line splits by (e|QVzz|/2)√(1 + η²/3) c/Eγ = (132×10⁻³¹ × 0.804×10²¹/2) × 1.010 × c/(23.87×10³) = 0.07 mm/s.

| Site | Atoms | Vzz (10²¹ V/m²) | η |
| --- | --- | --- | --- |
| Cl1 | 4 | +23.843 ± 1.137 | 0.01 ± <0.01 |
| Cl2 | 4 | +23.865 ± 1.146 | 0.01 ± <0.01 |
| Sn1 | 2 | -0.804 ± 0.021 | 0.24 ± 0.01 |

| Site | Nucleus | C_Q (MHz) | Lines with no applied or hyperfine field (MHz) |
| --- | --- | --- | --- |
| Cl1 | ³⁵Cl | -47.1 ± 2.2 | 23.6 |
| Cl2 | ³⁵Cl | -47.1 ± 2.3 | 23.6 |

| Site | Nucleus | Quadrupole splitting (mm/s) |
| --- | --- | --- |
| Sn1 | ¹¹⁹Sn | 0.07 ± <0.01 |

## Li2SnCl6, a competing phase

Within 0.02 Å its space group is Pnnm, and its cell of 18 atoms has these vectors in Å, which fix x, y and z: a₁ = (5.8793, 0.0000, 0.0000); a₂ = (0.0000, 6.3002, 0.0000); a₃ = (0.0000, 0.0000, 10.6816). Each atom's number in VASP's tables for this cell (a supercell has its own), its site and its fractional coordinates are:

```
  1 Li1   0.50000 0.50000 0.32111
  2 Li1   0.00000 0.00000 0.17889
  3 Li1   0.00000 0.00000 0.82111
  4 Li1   0.50000 0.50000 0.67889
  5 Cl1   0.76490 0.67016 0.83818
  6 Cl1   0.76490 0.67016 0.16182
  7 Cl2   0.73409 0.68210 0.50000
  8 Cl2   0.23409 0.81790 0.00000
  9 Cl1   0.26490 0.82984 0.33818
 10 Cl1   0.26490 0.82984 0.66182
 11 Cl1   0.23510 0.32984 0.16182
 12 Cl1   0.23510 0.32984 0.83818
 13 Cl2   0.26591 0.31790 0.50000
 14 Cl2   0.76591 0.18210 0.00000
 15 Cl1   0.73510 0.17016 0.66182
 16 Cl1   0.73510 0.17016 0.33818
 17 Sn1   0.50000 0.00000 0.50000
 18 Sn1   0.00000 0.50000 0.00000
```

| Site | Atoms in the cell | Neighbours (within 1.2 times either atom's nearest, as they are or scaled by covalent radii, with no atom but hydrogen between; a cation among anions lists only those) |
| --- | --- | --- |
| Li1 | 4 | 6 Cl at 2.50–2.62 Å |
| Cl1 | 8 | 1 Sn at 2.46 Å; 2 Li at 2.50–2.54 Å |
| Cl2 | 4 | 1 Sn at 2.43 Å; 2 Li at 2.62 Å |
| Sn1 | 2 | 6 Cl at 2.43–2.46 Å |

The main run is in r²SCAN, on a 4×4×2 mesh of k-points. Its settings, its last cycles and its gradients are:

```
ENCUT = 600
LASPH = True
EDIFF = 3.6e-06
ISMEAR = 0
SIGMA = 0.03
METAGGA = R2SCAN
LEFG = True

       N       E                     dE             d eps       ncg     rms          rms(c)
DAV:   9    -0.166696739343E+03    0.26435E-04   -0.87522E-06  2808   0.550E-02    0.172E-02
DAV:  10    -0.166696748966E+03   -0.96226E-05   -0.47023E-06  2320   0.334E-02    0.473E-03
DAV:  11    -0.166696749898E+03   -0.93251E-06   -0.23435E-06  2240   0.365E-02
   1 F= -.16669675E+03 E0= -.16669675E+03  d E =-.865071E-18

Electric field gradients (V/A^2)
---------------------------------------------------------------------
 ion       V_xx      V_yy      V_zz      V_xy      V_xz      V_yz
---------------------------------------------------------------------
   1      -0.065    -0.078     0.143     0.266     0.000    -0.000
   2      -0.065    -0.078     0.143    -0.266    -0.000    -0.000
   3      -0.065    -0.078     0.143    -0.266     0.000     0.000
   4      -0.065    -0.078     0.143     0.266    -0.000     0.000
   5     -13.044   -14.329    27.373   -37.404   109.411   -80.079
   6     -13.044   -14.329    27.373   -37.404  -109.411    80.079
   7     -21.169    98.859   -77.690  -113.589     0.000     0.000
   8     -21.169    98.859   -77.690   113.589     0.000     0.000
   9     -13.044   -14.329    27.373    37.404   109.411    80.079
  10     -13.044   -14.329    27.373    37.404  -109.411   -80.079
  11     -13.044   -14.329    27.373   -37.404   109.411   -80.079
  12     -13.044   -14.329    27.373   -37.404  -109.411    80.079
  13     -21.169    98.859   -77.690  -113.589     0.000     0.000
  14     -21.169    98.859   -77.690   113.589     0.000    -0.000
  15     -13.044   -14.329    27.373    37.404   109.411    80.079
  16     -13.044   -14.329    27.373    37.404  -109.411   -80.079
  17       8.668   -23.246    14.578    18.821    -0.000     0.000
  18       8.668   -23.246    14.578   -18.821    -0.000     0.000
```

For an error bar it is repeated in LAK, on a 4×4×2 mesh of k-points. Its settings, its last cycles and its gradients are:

```
ENCUT = 600
LASPH = True
EDIFF = 3.6e-06
ISMEAR = 0
SIGMA = 0.03
METAGGA = LAK
LEFG = True

       N       E                     dE             d eps       ncg     rms          rms(c)
DAV:   8     0.183268830428E+02   -0.11625E-04   -0.12773E-05  3336   0.408E-02    0.358E-02
DAV:   9     0.183269717371E+02    0.88694E-04   -0.44144E-05  4280   0.411E-02    0.222E-02
DAV:  10     0.183269681877E+02   -0.35494E-05   -0.46853E-06  2288   0.243E-02
   1 F= 0.18326968E+02 E0= 0.18326968E+02  d E =-.493443E-13

Electric field gradients (V/A^2)
---------------------------------------------------------------------
 ion       V_xx      V_yy      V_zz      V_xy      V_xz      V_yz
---------------------------------------------------------------------
   1      -0.106    -0.082     0.188     0.319     0.000     0.000
   2      -0.106    -0.082     0.188    -0.319     0.000    -0.000
   3      -0.106    -0.082     0.188    -0.319    -0.000    -0.000
   4      -0.106    -0.082     0.188     0.319    -0.000     0.000
   5     -12.225   -14.029    26.254   -36.571   103.779   -76.669
   6     -12.225   -14.029    26.254   -36.571  -103.779    76.669
   7     -20.220    95.288   -75.067  -109.455     0.000     0.000
   8     -20.220    95.288   -75.067   109.455    -0.000    -0.000
   9     -12.225   -14.029    26.254    36.571   103.779    76.669
  10     -12.225   -14.029    26.254    36.571  -103.779   -76.669
  11     -12.225   -14.029    26.254   -36.571   103.779   -76.669
  12     -12.225   -14.029    26.254   -36.571  -103.779    76.669
  13     -20.220    95.288   -75.067  -109.455     0.000     0.000
  14     -20.220    95.288   -75.067   109.455     0.000    -0.000
  15     -12.225   -14.029    26.254    36.571   103.779    76.669
  16     -12.225   -14.029    26.254    36.571  -103.779   -76.669
  17       8.724   -23.382    14.658    18.900    -0.000     0.000
  18       8.724   -23.382    14.658   -18.900    -0.000    -0.000
```

At Cl2, atom 7 of the table, the tensor's principal values are -77.69, -89.62 and 167.31 V/Å². As 1 V/Å² is 10²⁰ V/m², Vzz = 16.731×10²¹ V/m², and η = |-7.769 − (-8.962)|/16.731 = 0.07. Its coupling is C_Q = eQVzz/h = 0.02418 × (-81.7) × (16.731) = -33.053 MHz. At Sn1 the Mössbauer line splits by (e|QVzz|/2)√(1 + η²/3) c/Eγ = (132×10⁻³¹ × 3.196×10²¹/2) × 1.001 × c/(23.87×10³) = 0.27 mm/s.

| Site | Atoms | Vzz (10²¹ V/m²) | η |
| --- | --- | --- | --- |
| Li1 | 4 | -0.034 ± 0.008 | 0.15 ± 0.06 |
| Cl1 | 8 | +16.064 ± 0.719 | 0.39 ± 0.01 |
| Cl2 | 4 | +16.731 ± 0.602 | 0.07 ± <0.01 |
| Sn1 | 2 | -3.196 ± 0.016 | 0.09 ± <0.01 |

| Site | Nucleus | C_Q (MHz) | Lines with no applied or hyperfine field (MHz) |
| --- | --- | --- | --- |
| Li1 | ⁷Li | +0.033 ± 0.007 | 0.016 |
| Cl1 | ³⁵Cl | -31.7 ± 1.4 | 16.3 |
| Cl2 | ³⁵Cl | -33.1 ± 1.2 | 16.5 |

| Site | Nucleus | Quadrupole splitting (mm/s) |
| --- | --- | --- |
| Sn1 | ¹¹⁹Sn | 0.27 ± <0.01 |

## PdCl2, a competing phase

Within 0.02 Å its space group is P21/c, and its cell of 6 atoms has these vectors in Å, which fix x, y and z: a₁ = (0.0000, -3.8364, 0.0000); a₂ = (-5.5136, 0.0000, 0.0069); a₃ = (1.9690, 0.0000, -6.1449). Each atom's number in VASP's tables for this cell (a supercell has its own), its site and its fractional coordinates are:

```
  1 Cl1   0.75811 0.24234 0.18519
  2 Cl1   0.25811 0.75766 0.31481
  3 Cl1   0.24189 0.75766 0.81481
  4 Cl1   0.74189 0.24234 0.68519
  5 Pd1   0.00000 0.50000 0.00000
  6 Pd1   0.50000 0.50000 0.50000
```

| Site | Atoms in the cell | Neighbours (within 1.2 times either atom's nearest, as they are or scaled by covalent radii, with no atom but hydrogen between; a cation among anions lists only those) |
| --- | --- | --- |
| Cl1 | 4 | 2 Pd at 2.31 Å |
| Pd1 | 2 | 4 Cl at 2.31 Å |

The main run is in r²SCAN, on a 6×5×4 mesh of k-points. Its settings, its last cycles and its gradients are:

```
ENCUT = 600
LASPH = True
EDIFF = 1.2e-06
ISMEAR = 0
SIGMA = 0.03
METAGGA = R2SCAN
LEFG = True

       N       E                     dE             d eps       ncg     rms          rms(c)
DAV:   7    -0.710834036840E+02    0.25472E-05   -0.20456E-05  5424   0.575E-02    0.748E-03
DAV:   8    -0.710834058143E+02   -0.21303E-05   -0.79469E-07  2816   0.162E-02    0.322E-03
DAV:   9    -0.710834053502E+02    0.46406E-06   -0.61458E-07  2792   0.137E-02
   1 F= -.71083405E+02 E0= -.71083405E+02  d E =-.112823E-33

Electric field gradients (V/A^2)
---------------------------------------------------------------------
 ion       V_xx      V_yy      V_zz      V_xy      V_xz      V_yz
---------------------------------------------------------------------
   1      40.787   -98.406    57.619    41.585   -10.052  -150.623
   2      40.787   -98.406    57.619   -41.585   -10.052   150.623
   3      40.787   -98.406    57.619    41.585   -10.052  -150.623
   4      40.787   -98.406    57.619   -41.585   -10.052   150.623
   5      23.319   -89.358    66.040    94.035   -19.050    34.113
   6      23.319   -89.358    66.040   -94.035   -19.050   -34.113
```

For an error bar it is repeated in LAK, on a 6×5×4 mesh of k-points. Its settings, its last cycles and its gradients are:

```
ENCUT = 600
LASPH = True
EDIFF = 1.2e-06
ISMEAR = 0
SIGMA = 0.03
METAGGA = LAK
LEFG = True

       N       E                     dE             d eps       ncg     rms          rms(c)
DAV:   8     0.496754294999E+02   -0.20372E-05   -0.12201E-05  4256   0.299E-02    0.134E-02
DAV:   9     0.496754351593E+02    0.56593E-05   -0.24562E-06  2800   0.223E-02    0.275E-03
DAV:  10     0.496754363162E+02    0.11570E-05   -0.10991E-06  2792   0.159E-02
   1 F= 0.49675436E+02 E0= 0.49675436E+02  d E =-.268137E-20

Electric field gradients (V/A^2)
---------------------------------------------------------------------
 ion       V_xx      V_yy      V_zz      V_xy      V_xz      V_yz
---------------------------------------------------------------------
   1      36.167   -90.011    53.844    38.834   -10.272  -141.085
   2      36.167   -90.011    53.844   -38.834   -10.272   141.085
   3      36.167   -90.011    53.844    38.834   -10.272  -141.085
   4      36.167   -90.011    53.844   -38.834   -10.272   141.085
   5      19.915   -89.841    69.926   100.377   -21.804    36.035
   6      19.915   -89.841    69.926  -100.377   -21.804   -36.035
```

At Cl1, atom 1 of the table, the tensor's principal values are 36.73, 157.25 and -193.98 V/Å². As 1 V/Å² is 10²⁰ V/m², Vzz = -19.398×10²¹ V/m², and η = |3.673 − (15.725)|/19.398 = 0.62. Its coupling is C_Q = eQVzz/h = 0.02418 × (-81.7) × (-19.398) = 38.320 MHz.

| Site | Atoms | Vzz (10²¹ V/m²) | η |
| --- | --- | --- | --- |
| Cl1 | 4 | -19.398 ± 1.393 | 0.62 ± 0.02 |

| Site | Nucleus | C_Q (MHz) | Lines with no applied or hyperfine field (MHz) |
| --- | --- | --- | --- |
| Cl1 | ³⁵Cl | +38.3 ± 2.8 | 20.4 |

## SnPd3, a competing phase

Within 0.02 Å its space group is Pm-3m, and its cell of 4 atoms has these vectors in Å, which fix x, y and z: a₁ = (3.9880, 0.0000, 0.0000); a₂ = (0.0000, 3.9880, 0.0000); a₃ = (0.0000, 0.0000, 3.9880). Each atom's number in VASP's tables for this cell (a supercell has its own), its site and its fractional coordinates are:

```
  1 Pd1   0.50000 0.00000 0.00000
  2 Pd1   0.00000 0.00000 0.50000
  3 Pd1   0.00000 0.50000 0.00000
  4 Sn1   0.50000 0.50000 0.50000
```

| Site | Atoms in the cell | Neighbours (within 1.2 times either atom's nearest, as they are or scaled by covalent radii, with no atom but hydrogen between; a cation among anions lists only those) |
| --- | --- | --- |
| Pd1 | 3 | 8 Pd at 2.82 Å; 4 Sn at 2.82 Å |
| Sn1 | 1 | 12 Pd at 2.82 Å |

The main run is in r²SCAN, on a 10×10×10 mesh of k-points. Its settings, its last cycles and its gradients are:

```
ENCUT = 600
LASPH = True
EDIFF = 8e-07
ISMEAR = 0
SIGMA = 0.1
METAGGA = R2SCAN
LEFG = True

       N       E                     dE             d eps       ncg     rms          rms(c)
DAV:   7    -0.912077565023E+02   -0.13545E-05   -0.93235E-06  6468   0.463E-02    0.370E-03
DAV:   8    -0.912077541327E+02    0.23697E-05   -0.27137E-06  5436   0.228E-02    0.132E-03
DAV:   9    -0.912077541402E+02   -0.75488E-08   -0.28869E-07  3580   0.134E-02
   1 F= -.91207754E+02 E0= -.91205997E+02  d E =-.351497E-02

Electric field gradients (V/A^2)
---------------------------------------------------------------------
 ion       V_xx      V_yy      V_zz      V_xy      V_xz      V_yz
---------------------------------------------------------------------
   1     -75.453    37.727    37.727     0.000     0.000     0.000
   2      37.727    37.727   -75.453    -0.000    -0.000    -0.000
   3      37.727   -75.453    37.727     0.000     0.000     0.000
   4       0.000     0.000     0.000     0.000    -0.000     0.000
```

For an error bar it is repeated in LAK, on a 10×10×10 mesh of k-points. Its settings, its last cycles and its gradients are:

```
ENCUT = 600
LASPH = True
EDIFF = 8e-07
ISMEAR = 0
SIGMA = 0.1
METAGGA = LAK
LEFG = True

       N       E                     dE             d eps       ncg     rms          rms(c)
DAV:  13     0.104019228629E+03   -0.90310E-06   -0.90720E-08  3088   0.922E-03    0.260E-04
DAV:  14     0.104019227808E+03   -0.82174E-06   -0.74093E-08  3132   0.788E-03    0.112E-04
DAV:  15     0.104019227682E+03   -0.12552E-06   -0.62415E-08  3088   0.759E-03
   1 F= 0.10401923E+03 E0= 0.10402045E+03  d E =-.243707E-02

Electric field gradients (V/A^2)
---------------------------------------------------------------------
 ion       V_xx      V_yy      V_zz      V_xy      V_xz      V_yz
---------------------------------------------------------------------
   1     -70.785    35.393    35.393    -0.000    -0.000    -0.000
   2      35.393    35.393   -70.785     0.000     0.000     0.000
   3      35.393   -70.785    35.393     0.000     0.000     0.000
   4      -0.000    -0.000     0.000     0.000    -0.000     0.000
```

Every gradient is under 0.005×10²¹ V/m², which is the numerical noise.

| Site | Atoms | Vzz (10²¹ V/m²) | η |
| --- | --- | --- | --- |
| Sn1 | 1 | +0.000 ± <0.001 | none |

| Site | Nucleus | Quadrupole splitting (mm/s) |
| --- | --- | --- |
| Sn1 | ¹¹⁹Sn | 0.00 ± <0.01 |

## Mössbauer parameters from our DFT code

A Mössbauer spectrum senses three things at a nucleus. The electrons' density there moves the centre of the lines, which is the isomer shift. An electric field gradient splits them through the nucleus's quadrupole moment, and a magnetic field splits them through its magnetic moment.

The VASP runs don't give the electrons' total density at a nucleus, so a second plane-wave program, our DFT code, was given the same cell and atomic positions for S1, SnCl4, Li2SnCl6 and SnPd3. It was set to use r²SCAN and HSE06, a cutoff of 500 eV, Gaussian smearing and no spin–orbit coupling, with the atoms held still. Its PAW datasets are its own defaults, not VASP's. It was given no Hubbard U.

Our DFT code returns values at every nucleus. Those at Sn, which this study treats as a Mössbauer element, are listed below, rounded and with the atoms numbered as in VASP's tables. The column 'density' is the electrons' density at the nucleus in e/Å³. The last six columns are the Cartesian components of the electric field gradient in 10²¹ V/m².

```
S1, r²SCAN, 3×3×2 k-points, smearing of 0.03 eV
warnings on these values: gradients_without_spin_orbit
atom site       density       xx       yy       zz       xy       xz       yz
  13 Sn1    1235548.817    7.327   11.485  -18.811   -1.350    6.405   -2.322
  14 Sn2    1235562.825   -2.871   13.367  -10.495    0.316   14.546   -0.005

S1, HSE06, 3×3×2 k-points, smearing of 0.03 eV
warnings on these values: gradients_without_spin_orbit
atom site       density       xx       yy       zz       xy       xz       yz
  13 Sn1    1234436.564    8.039   12.930  -20.969   -1.694    7.204   -2.627
  14 Sn2    1234452.133   -3.215   14.929  -11.714    0.651   16.616    0.287
```

```
SnCl4, r²SCAN, 4×3×2 k-points, smearing of 0.03 eV
warnings on these values: symmetry_narrowed_by_mesh, gradients_without_spin_orbit
atom site       density       xx       yy       zz       xy       xz       yz
   9 Sn1    1235500.698   -0.559    0.543    0.016    0.000   -0.520    0.000
  10 Sn1    1235500.698   -0.559    0.543    0.016    0.000   -0.520    0.000

SnCl4, HSE06, 4×3×2 k-points, smearing of 0.03 eV
warnings on these values: symmetry_narrowed_by_mesh, gradients_without_spin_orbit
atom site       density       xx       yy       zz       xy       xz       yz
   9 Sn1    1234391.109   -0.620    0.605    0.016    0.000   -0.572    0.000
  10 Sn1    1234391.109   -0.620    0.605    0.016    0.000   -0.572    0.000
```

```
Li2SnCl6, r²SCAN, 3×3×2 k-points, smearing of 0.03 eV
warnings on these values: gradients_without_spin_orbit
atom site       density       xx       yy       zz       xy       xz       yz
  17 Sn1    1235483.029    0.868   -2.324    1.456    1.917    0.000    0.000
  18 Sn1    1235483.029    0.868   -2.324    1.456   -1.917    0.000    0.000

Li2SnCl6, HSE06, 3×3×2 k-points, smearing of 0.03 eV
warnings on these values: gradients_without_spin_orbit
atom site       density       xx       yy       zz       xy       xz       yz
  17 Sn1    1234369.803    0.947   -2.607    1.660    2.135    0.000    0.000
  18 Sn1    1234369.803    0.947   -2.607    1.660   -2.135    0.000    0.000
```

```
SnPd3, r²SCAN, 8×8×8 k-points, smearing of 0.1 eV
warnings on these values: gradients_without_spin_orbit
atom site       density       xx       yy       zz       xy       xz       yz
   4 Sn1    1235558.332    0.000    0.000    0.000    0.000    0.000    0.000

SnPd3, HSE06, 8×8×8 k-points, smearing of 0.1 eV
warnings on these values: gradients_without_spin_orbit, filled_band_counts_differ_across_k_points
atom site       density       xx       yy       zz       xy       xz       yz
   4 Sn1    1234452.256    0.000    0.000    0.000    0.000    0.000    0.000
```

The warning gradients_without_spin_orbit means that spin–orbit coupling, which was left out, can change the field gradients at and near heavy atoms. The warning filled_band_counts_differ_across_k_points means that more bands are filled at some k-points than at others, as in a metal. The warning symmetry_narrowed_by_mesh means that the k-mesh has less symmetry than the crystal and the electrons take the mesh's, so like atoms can differ and a gradient can gain parts that the crystal's symmetry forbids.

Where a site has several atoms, its value is their mean. Where r²SCAN gives a and HSE06 gives b, the result is (a + b)/2 ± |a − b|/2. That ± shows how much the choice of functional matters. It leaves out any error that both runs share, such as from the structure or from the atoms' vibrations.

The isomer shift between two sites of one isotope is δ = α Δρ, where Δρ is the difference between the electrons' densities at their nuclei. The factor α depends on how the nucleus's size changes when it is excited, and can have either sign. These runs don't give α, so no shift is stated in mm/s, and whether a spectrometer would resolve two sites is left open. The ratios between one element's differences in density are still those between its differences in isomer shift. A measured line also moves with the atoms' vibrations (the second-order Doppler shift), which isn't included.

Nearly all of the density at a nucleus comes from the innermost shells, which bonding hardly changes, and its total depends on the functional. So a difference is only taken within one functional, from a calculated site that serves as the element's zero. The zero for Sn is Sn1 of SnCl4. There r²SCAN's total minus HSE06's is 1235500.698 − 1234391.109 = +1109.589 e/Å³.

| Phase | Site | Atoms | r²SCAN | HSE06 | Density difference Δρ (e/Å³) |
| --- | --- | --- | --- | --- | --- |
| S1 | Sn1 | 1 | 1235548.817 − 1235500.698 = +48.119 | 1234436.564 − 1234391.109 = +45.455 | +46.79 ± 1.33 |
| S1 | Sn2 | 1 | 1235562.825 − 1235500.698 = +62.127 | 1234452.133 − 1234391.109 = +61.024 | +61.58 ± 0.55 |
| SnCl4 | Sn1 | 2 | 1235500.698 − 1235500.698 = +0.000 | 1234391.109 − 1234391.109 = +0.000 | 0 (by definition) |
| Li2SnCl6 | Sn1 | 2 | 1235483.029 − 1235500.698 = -17.669 | 1234369.803 − 1234391.109 = -21.306 | -19.49 ± 1.82 |
| SnPd3 | Sn1 | 1 | 1235558.332 − 1235500.698 = +57.634 | 1234452.256 − 1234391.109 = +61.147 | +59.39 ± 1.76 |

Between S1 and a competing phase, the two sites of Sn in the table that an isomer shift would separate least are Sn2 of S1 and Sn1 of SnPd3. Their difference is 1235562.825 − 1235558.332 = +4.493 e/Å³ in r²SCAN and 1234452.133 − 1234452.256 = -0.123 e/Å³ in HSE06, or +2.19 ± 2.31 e/Å³, so the runs disagree about which is the higher.

The field gradient sets the quadrupole splitting, and our DFT code's is a second program's value to set beside VASP's. Each atom's tensor above is diagonalised by itself, and the site's eigenvalues are named so that |Vzz| ≥ |Vyy| ≥ |Vxx|. The asymmetry is η = (Vxx − Vyy)/Vzz. It is left out where |Vzz| is under 0.05 × 10²¹ V/m², since it is then a ratio of two nearly vanishing numbers. The eigenvalues are in 10²¹ V/m².

| Phase | Site | Functional | Vxx | Vyy | Vzz | η |
| --- | --- | --- | --- | --- | --- | --- |
| S1 | Sn1 | r²SCAN | +7.902 | +12.516 | -20.417 | (7.902 − 12.516)/(-20.417) = 0.226 |
| S1 | Sn1 | HSE06 | +8.600 | +14.192 | -22.792 | (8.600 − 14.192)/(-22.792) = 0.245 |
| S1 | Sn2 | r²SCAN | +8.342 | +13.380 | -21.721 | (8.342 − 13.380)/(-21.721) = 0.232 |
| S1 | Sn2 | HSE06 | +9.597 | +15.019 | -24.616 | (9.597 − 15.019)/(-24.616) = 0.220 |
| SnCl4 | Sn1 | r²SCAN | +0.323 | +0.543 | -0.866 | (0.323 − 0.543)/(-0.866) = 0.254 |
| SnCl4 | Sn1 | HSE06 | +0.352 | +0.605 | -0.956 | (0.352 − 0.605)/(-0.956) = 0.265 |
| Li2SnCl6 | Sn1 | r²SCAN | +1.456 | +1.766 | -3.222 | (1.456 − 1.766)/(-3.222) = 0.096 |
| Li2SnCl6 | Sn1 | HSE06 | +1.660 | +1.948 | -3.608 | (1.660 − 1.948)/(-3.608) = 0.080 |
| SnPd3 | Sn1 | r²SCAN | +0.000 | +0.000 | +0.000 | none |
| SnPd3 | Sn1 | HSE06 | +0.000 | +0.000 | +0.000 | none |

Taken together, the runs give these gradients.

| Phase | Site | Atoms | Vzz (10²¹ V/m²) | η |
| --- | --- | --- | --- | --- |
| S1 | Sn1 | 1 | -21.60 ± 1.19 | 0.24 ± 0.01 |
| S1 | Sn2 | 1 | -23.17 ± 1.45 | 0.23 ± 0.01 |
| SnCl4 | Sn1 | 2 | -0.91 ± 0.04 | 0.26 ± 0.01 |
| Li2SnCl6 | Sn1 | 2 | -3.42 ± 0.19 | 0.09 ± 0.01 |
| SnPd3 | Sn1 | 1 | +0.00 ± <0.01 | none |

The DFT code runs printed above had no spin, so they give no magnetic field at a nucleus.

## Pictures

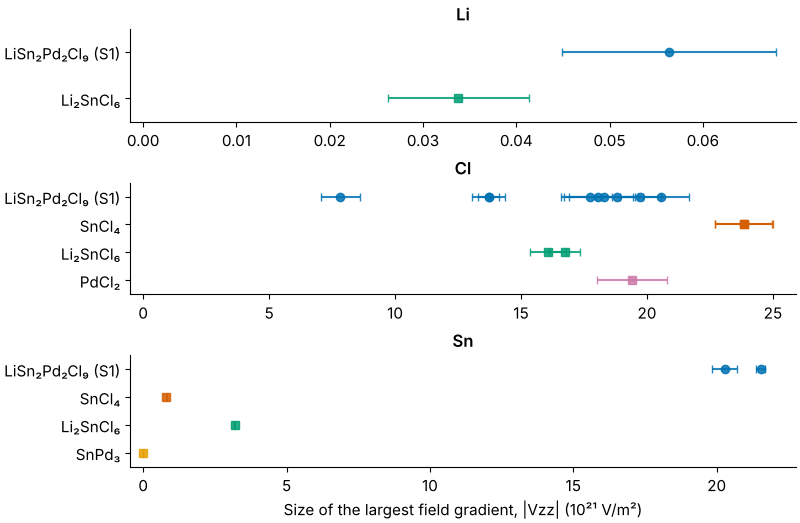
The size of the largest principal field gradient, |Vzz|, at each site of LiSn2Pd2Cl9 (S1), as circles, and of its competing phases, as squares, in VASP's r²SCAN. A bar is the change to LAK. Each element has its own scale.

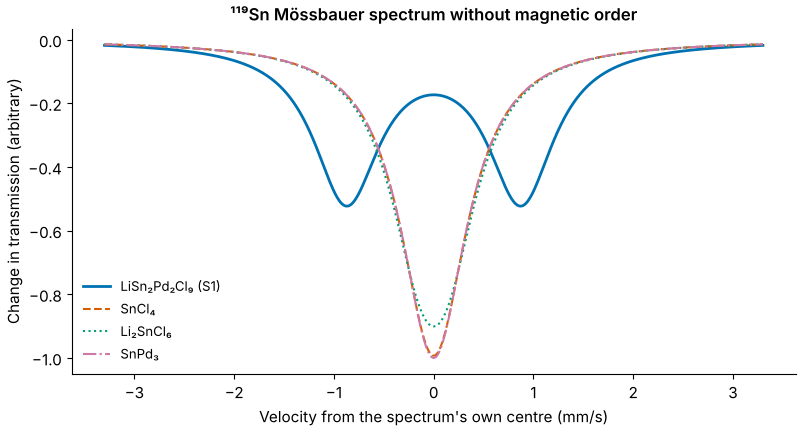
The ¹¹⁹Sn Mössbauer spectrum of a powder with no static magnetic field, from VASP's gradients in r²SCAN. Lines are drawn 0.8 mm/s wide. Isomer shifts aren't drawn, so every site is centred on zero.

Each is the whole time from the start to the converged result. Like runs can differ several times over from one machine to another.

```
Our DFT code, r²SCAN, densities at the nuclei, LiSn2Pd2Cl9 (S1), 14 atoms, 500 eV, 3×3×2 k-points: 0.08 min on 16 virtual CPU cores (Intel(R) Xeon(R) Processor)
Our DFT code, HSE06, densities at the nuclei, LiSn2Pd2Cl9 (S1), 14 atoms, 500 eV, 3×3×2 k-points: 1.6 min on 16 virtual CPU cores (Intel(R) Xeon(R) Processor @ 2.60GHz)
Our DFT code, r²SCAN, densities at the nuclei, SnCl4, 10 atoms, 500 eV, 4×3×2 k-points: 0.30 min on 16 virtual CPU cores (Intel(R) Xeon(R) Processor @ 2.50GHz)
Our DFT code, HSE06, densities at the nuclei, SnCl4, 10 atoms, 500 eV, 4×3×2 k-points: 0.88 min on 16 virtual CPU cores (Intel(R) Xeon(R) Processor @ 2.50GHz)
Our DFT code, r²SCAN, densities at the nuclei, Li2SnCl6, 18 atoms, 500 eV, 3×3×2 k-points: 0.10 min on 16 virtual CPU cores (Intel(R) Xeon(R) Processor @ 2.50GHz)
Our DFT code, HSE06, densities at the nuclei, Li2SnCl6, 18 atoms, 500 eV, 3×3×2 k-points: 0.42 min on 16 virtual CPU cores (Intel(R) Xeon(R) Processor)
Our DFT code, r²SCAN, densities at the nuclei, SnPd3, 4 atoms, 500 eV, 8×8×8 k-points: 0.03 min on 16 virtual CPU cores (Intel(R) Xeon(R) Processor)
Our DFT code, HSE06, densities at the nuclei, SnPd3, 4 atoms, 500 eV, 8×8×8 k-points: 0.55 min on 16 virtual CPU cores (Intel(R) Xeon(R) Processor @ 2.50GHz)
```

## Warnings and later runs

These are from the report's output for this calculation, and apply here too.

Warning: VASP freezes the atoms' inner shells, so their response is missing from its field gradients, and from their ±. In tests with a second program, our DFT code, freezing them usually left the gradients too small at Sn, often by more than such a ±. Any quadrupole coupling, splitting or resonance there would share that error.

Further known sources of error: the PAW files or their frozen cores.
